# Raman spectra of a single crystal: AlCrGaAgBr8O, polymorph F1

The nominal charges in AlCrGaAgBr8O are Al +3, Cr +3, Ga +3, Ag +1, Br -1 and O -2.

## Ordering F1-7 (P-1)

It stands for 50% of the polymorph at 300 K. Its modes are its own, so what follows isn't averaged with other orderings.

The modes are from r²SCAN+rVV10 with a Hubbard U of 3.67 eV on Cr, and the response to a field from HSE06, in our DFT code. The log of the vibrations tells of the spins and the U.

A single crystal shows a mode's Raman tensor entry by entry. With the laser polarised along i and the analyser along j, a line's area goes as the square of the entry ij, summed over a degenerate mode's partners, times (ν₀ − ν)⁴ (n + 1)/ν, as in a powder. The tensors are those calculated for the Raman spectrum, in the Cartesian axes of the relaxed cell, and are printed in its log.

The largest area is that of the mode at 59 cm⁻¹ (Ag) in the geometry zz, where the squared entry is 1.0164 Å⁴/amu. With that as 100, at 532 nm and 300 K, the areas are:

| cm⁻¹ | Symmetry | xx | yy | zz | yz | xz | xy |
| --- | --- | --- | --- | --- | --- | --- | --- |
| 16.3 | Ag | 0.1 | 0.2 | 0.4 | 0.0 | 0.0 | 1.1 |
| 20.6 | Ag | 12.9 | 13.5 | 2.4 | 1.5 | 1.8 | 34.8 |
| 23.5 | Ag | 45.1 | 0.9 | 68.8 | 3.6 | 9.9 | 0.2 |
| 24.0 | Ag | 19.5 | 2.6 | 41.4 | 1.7 | 5.2 | 2.4 |
| 25.4 | Ag | 1.2 | 0.0 | 4.4 | 1.6 | 0.1 | 0.1 |
| 29.5 | Ag | 22.6 | 5.0 | 22.8 | 2.7 | 0.1 | 12.1 |
| 30.5 | Ag | 1.8 | 0.9 | 0.3 | 0.1 | 0.1 | 0.4 |
| 34.7 | Ag | 17.3 | 32.4 | 1.8 | 1.7 | 1.1 | 0.1 |
| 36.7 | Ag | 1.7 | 1.3 | 4.7 | 1.8 | 6.9 | 0.2 |
| 38.6 | Ag | 15.2 | 1.3 | 28.3 | 9.4 | 43.6 | 0.6 |
| 41.4 | Ag | 0.1 | 0.3 | 0.0 | 0.0 | 0.1 | 0.6 |
| 42.3 | Ag | 0.0 | 0.0 | 0.8 | 3.6 | 1.3 | 2.9 |
| 43.2 | Ag | 1.2 | 0.5 | 0.3 | 20.0 | 9.8 | 7.5 |
| 46.1 | Ag | 0.4 | 0.0 | 0.7 | 0.0 | 0.6 | 0.0 |
| 46.7 | Ag | 11.3 | 0.3 | 16.6 | 0.0 | 6.7 | 14.5 |
| 48.4 | Ag | 0.7 | 5.8 | 10.2 | 0.2 | 2.8 | 7.0 |
| 48.8 | Ag | 4.9 | 0.0 | 0.9 | 0.0 | 0.0 | 0.5 |
| 53.3 | Ag | 0.6 | 15.2 | 39.8 | 0.0 | 0.1 | 0.2 |
| 55.2 | Ag | 3.7 | 0.3 | 24.0 | 0.1 | 1.3 | 0.0 |
| 56.6 | Ag | 4.1 | 2.0 | 0.0 | 0.4 | 0.1 | 0.0 |
| 58.7 | Ag | 36.1 | 3.8 | 100.0 | 1.0 | 1.3 | 9.2 |
| 62.4 | Ag | 37.2 | 24.2 | 0.1 | 0.2 | 5.2 | 0.5 |
| 65.6 | Ag | 9.3 | 0.4 | 5.0 | 0.0 | 0.1 | 0.3 |
| 76.5 | Ag | 2.7 | 32.6 | 0.3 | 0.3 | 0.5 | 0.0 |
| 79.6 | Ag | 0.9 | 0.5 | 0.6 | 8.0 | 12.9 | 0.5 |
| 80.8 | Ag | 46.1 | 7.9 | 1.4 | 0.9 | 0.1 | 1.6 |
| 82.9 | Ag | 0.7 | 1.1 | 0.5 | 3.8 | 0.0 | 0.9 |
| 84.9 | Ag | 3.7 | 15.0 | 9.0 | 13.3 | 4.6 | 1.9 |
| 87.9 | Ag | 5.1 | 1.0 | 0.4 | 1.9 | 6.0 | 1.7 |
| 90.0 | Ag | 90.2 | 40.7 | 0.1 | 3.2 | 1.8 | 2.9 |
| 90.7 | Ag | 1.6 | 2.7 | 1.4 | 4.1 | 12.4 | 0.7 |
| 92.5 | Ag | 2.4 | 4.3 | 1.6 | 28.8 | 8.4 | 0.9 |
| 97.0 | Ag | 0.1 | 0.0 | 0.1 | 0.9 | 0.4 | 0.3 |
| 99.8 | Ag | 6.8 | 24.2 | 0.0 | 0.3 | 1.1 | 2.6 |
| 103.0 | Ag | 7.7 | 34.6 | 3.9 | 0.5 | 2.4 | 3.3 |
| 105.2 | Ag | 8.7 | 2.5 | 11.8 | 7.8 | 1.7 | 1.0 |
| 107.4 | Ag | 8.7 | 15.7 | 8.1 | 1.3 | 4.3 | 4.9 |
| 108.9 | Ag | 2.5 | 2.4 | 9.5 | 2.3 | 0.9 | 0.2 |
| 109.5 | Ag | 8.7 | 2.1 | 8.0 | 3.9 | 4.4 | 0.2 |
| 114.3 | Ag | 0.3 | 3.2 | 5.5 | 2.6 | 0.1 | 0.3 |
| 121.2 | Ag | 0.3 | 0.0 | 0.4 | 0.3 | 0.0 | 0.0 |
| 125.5 | Ag | 1.0 | 0.3 | 15.6 | 2.7 | 0.0 | 6.5 |
| 127.1 | Ag | 0.5 | 0.1 | 16.7 | 1.0 | 0.6 | 4.5 |
| 135.5 | Ag | 2.9 | 18.2 | 0.4 | 5.5 | 10.7 | 54.7 |
| 138.0 | Ag | 0.6 | 0.0 | 3.2 | 0.0 | 3.6 | 0.6 |
| 139.4 | Ag | 6.2 | 19.7 | 6.3 | 0.8 | 0.4 | 15.4 |
| 151.6 | Ag | 2.1 | 1.7 | 3.6 | 5.5 | 0.4 | 24.5 |
| 151.9 | Ag | 0.0 | 0.0 | 0.2 | 0.5 | 0.7 | 2.8 |
| 158.5 | Ag | 96.0 | 96.8 | 1.1 | 0.3 | 6.2 | 11.0 |
| 158.8 | Ag | 0.9 | 1.2 | 0.0 | 0.0 | 0.1 | 0.0 |
| 167.7 | Ag | 9.2 | 18.3 | 13.1 | 5.0 | 0.7 | 3.7 |
| 170.5 | Ag | 0.3 | 0.0 | 0.0 | 0.3 | 0.0 | 0.5 |
| 184.0 | Ag | 86.4 | 73.1 | 76.6 | 2.6 | 0.4 | 6.1 |
| 190.1 | Ag | 0.0 | 1.2 | 0.3 | 2.2 | 0.0 | 0.3 |
| 194.9 | Ag | 85.4 | 90.5 | 75.7 | 1.0 | 0.3 | 0.2 |
| 221.9 | Ag | 23.9 | 35.1 | 21.2 | 0.3 | 0.1 | 1.8 |
| 232.4 | Ag | 0.1 | 0.0 | 0.4 | 0.4 | 0.0 | 0.1 |
| 237.1 | Ag | 2.4 | 1.2 | 1.5 | 0.0 | 0.0 | 0.1 |
| 239.1 | Ag | 4.6 | 0.7 | 0.0 | 0.0 | 0.0 | 1.7 |
| 254.1 | Ag | 0.1 | 2.7 | 2.3 | 0.0 | 0.6 | 1.7 |
| 258.1 | Ag | 0.2 | 0.0 | 0.4 | 0.2 | 0.1 | 0.2 |
| 262.6 | Ag | 13.4 | 4.6 | 1.9 | 0.1 | 0.0 | 3.2 |
| 273.5 | Ag | 0.1 | 0.3 | 0.0 | 0.7 | 0.1 | 0.7 |
| 286.0 | Ag | 0.2 | 1.4 | 0.1 | 3.2 | 0.1 | 0.0 |
| 291.7 | Ag | 0.8 | 2.3 | 0.6 | 0.1 | 1.2 | 0.4 |
| 297.7 | Ag | 14.5 | 0.3 | 0.9 | 0.6 | 0.3 | 0.8 |
| 304.8 | Ag | 0.4 | 1.4 | 0.1 | 0.0 | 0.0 | 1.1 |
| 318.2 | Ag | 1.3 | 0.3 | 0.8 | 0.9 | 1.5 | 0.0 |
| 341.8 | Ag | 8.0 | 2.2 | 2.1 | 0.2 | 0.2 | 4.2 |
| 366.6 | Ag | 0.1 | 2.2 | 0.4 | 0.2 | 0.0 | 5.6 |
| 394.0 | Ag | 0.0 | 0.0 | 0.2 | 0.8 | 0.0 | 0.1 |
| 424.1 | Ag | 0.8 | 0.0 | 0.5 | 0.2 | 0.2 | 0.0 |
| 450.0 | Ag | 0.1 | 0.1 | 1.1 | 1.2 | 0.3 | 0.1 |
| 471.5 | Ag | 0.0 | 0.0 | 0.1 | 0.5 | 0.7 | 0.7 |
| 553.0 | Ag | 0.9 | 0.6 | 0.2 | 0.8 | 0.2 | 0.3 |
| 578.3 | Ag | 12.8 | 8.0 | 6.8 | 1.0 | 0.3 | 1.0 |
| 742.8 | Ag | 0.1 | 0.1 | 0.0 | 0.0 | 0.0 | 0.0 |
| 868.9 | Ag | 0.0 | 0.0 | 0.2 | 0.0 | 0.1 | 0.0 |

The Raman tensors are static ones, which hold for a laser well below the crystal's electronic transitions. On its k-mesh, r²SCAN+rVV10+U gives 1.46 eV for both the gap and the smallest direct gap. The HSE06 run for the field gives a gap of 2.70 eV on its own mesh. The laser's 2.33 eV lies within the range of these gaps, so the light may be absorbed, and the scattering may be resonant or nearly so.

These gaps are only a guide to where absorption starts, since semilocal functionals tend to make gaps too small, a k-mesh can miss the band edges, and excitons are left out. The modes' frequencies and symmetries don't depend on the laser, but the strengths are those of scattering far from resonance, and a spectrum measured with this laser may have different ones.

A band gap doesn't give the energies of any transitions within the d shell of Cr, which can lie below it. One near the laser's energy could change the lines' strengths.

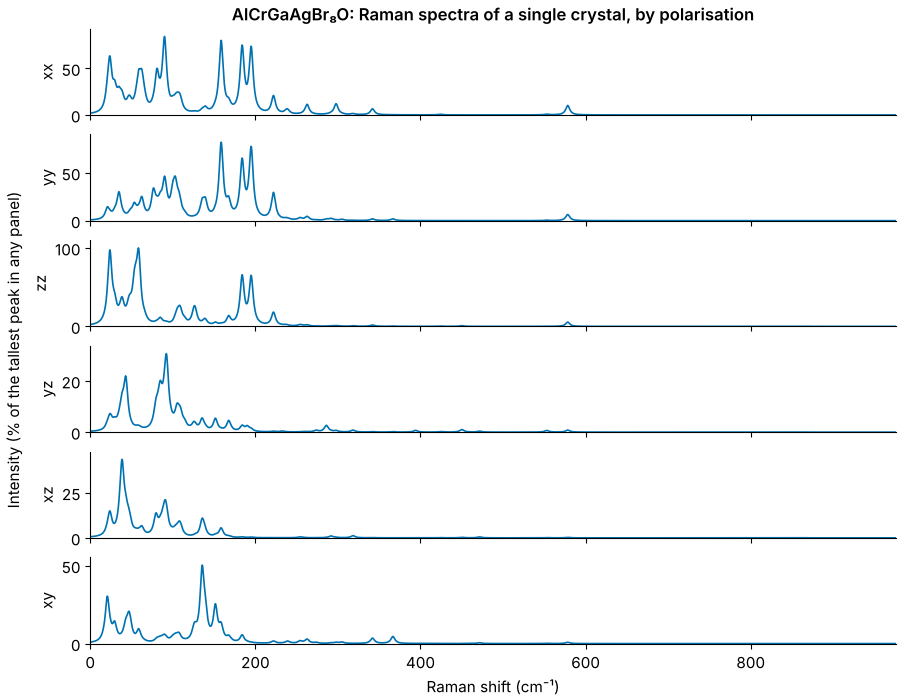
The Raman spectra of a single crystal of ordering F1-7 (P-1) at 532 nm and 300 K, with resonance left out. Each panel's two letters are the Cartesian axes along which the incoming and the scattered light are polarised, and each has its own scale. Lines are drawn 6 cm⁻¹ wide.
